# Raman spectra of a single crystal: CaAlSClO, polymorph S2

The nominal charges in CaAlSClO are Ca +2, Al +3, S -2, Cl -1 and O -2.

The modes are from r²SCAN+rVV10, and the response to a field from r²SCAN, in our DFT code.

A single crystal shows a mode's Raman tensor entry by entry. With the laser polarised along i and the analyser along j, a line's area goes as the square of the entry ij, summed over a degenerate mode's partners, times (ν₀ − ν)⁴ (n + 1)/ν, as in a powder. The tensors are those calculated for the Raman spectrum, in the Cartesian axes of the relaxed cell, and are printed in its log.

The largest area is that of the mode at 117 cm⁻¹ (A) in the geometry zz, where the squared entry is 0.4546 Å⁴/amu. With that as 100, at 532 nm and 300 K, the areas are:

| cm⁻¹ | Symmetry | xx | yy | zz | yz | xz | xy |
| --- | --- | --- | --- | --- | --- | --- | --- |
| 40.4 | A | 25.4 | 40.8 | 0.6 | 0.6 | 0.0 | 0.0 |
| 40.9 | A | 27.7 | 59.4 | 0.1 | 0.0 | 0.0 | 1.5 |
| 48.4 | A | 34.9 | 17.2 | 0.0 | 3.4 | 8.3 | 3.5 |
| 50.6 | A | 37.6 | 11.8 | 0.1 | 0.0 | 0.0 | 1.5 |
| 53.5 | A | 4.0 | 13.7 | 1.6 | 8.9 | 2.7 | 0.5 |
| 59.3 | A | 2.2 | 38.0 | 2.2 | 0.4 | 0.1 | 0.3 |
| 61.9 | A | 1.6 | 0.0 | 3.5 | 24.5 | 0.0 | 5.0 |
| 64.7 | A | 14.8 | 6.1 | 1.1 | 6.5 | 0.0 | 0.3 |
| 71.2 | A | 8.6 | 13.5 | 7.8 | 7.3 | 14.6 | 3.7 |
| 73.0 | A | 0.5 | 12.6 | 8.5 | 2.4 | 0.0 | 0.3 |
| 75.1 | A | 4.8 | 0.5 | 5.8 | 0.0 | 0.0 | 0.6 |
| 76.4 | A | 13.2 | 0.8 | 13.4 | 0.1 | 0.1 | 0.7 |
| 78.9 | A | 0.1 | 1.8 | 1.4 | 6.4 | 11.9 | 0.0 |
| 79.9 | A | 3.9 | 56.6 | 9.1 | 2.5 | 0.5 | 0.0 |
| 82.2 | A | 0.7 | 5.6 | 35.8 | 1.6 | 0.4 | 0.0 |
| 82.7 | A | 4.3 | 18.7 | 21.8 | 1.6 | 1.2 | 0.1 |
| 87.1 | A | 0.0 | 11.8 | 29.6 | 3.3 | 3.4 | 0.5 |
| 88.7 | A | 1.7 | 0.2 | 11.3 | 2.1 | 1.1 | 0.4 |
| 91.9 | A | 15.3 | 11.3 | 3.4 | 0.6 | 3.8 | 0.6 |
| 94.2 | A | 17.0 | 4.4 | 95.6 | 0.1 | 8.5 | 0.7 |
| 97.2 | A | 0.2 | 4.3 | 0.7 | 0.0 | 2.0 | 0.5 |
| 98.7 | A | 7.9 | 13.2 | 0.4 | 1.4 | 10.2 | 0.2 |
| 101.5 | A | 9.8 | 0.5 | 46.8 | 0.6 | 0.5 | 0.0 |
| 102.7 | A | 27.0 | 46.7 | 43.9 | 2.2 | 0.1 | 0.7 |
| 104.7 | A | 0.4 | 0.1 | 4.4 | 0.7 | 3.3 | 0.3 |
| 107.9 | A | 20.4 | 28.5 | 74.2 | 0.5 | 1.1 | 1.9 |
| 110.4 | A | 0.1 | 0.6 | 4.8 | 0.2 | 0.6 | 0.8 |
| 112.6 | A | 9.4 | 0.2 | 50.2 | 2.5 | 2.3 | 2.9 |
| 113.5 | A | 4.2 | 4.1 | 28.1 | 0.5 | 0.8 | 0.0 |
| 116.7 | A | 41.1 | 2.2 | 100.0 | 1.1 | 1.3 | 0.1 |
| 119.7 | A | 0.2 | 8.5 | 5.8 | 0.2 | 0.2 | 0.9 |
| 122.4 | A | 55.2 | 11.4 | 0.4 | 0.3 | 5.0 | 2.2 |
| 124.5 | A | 0.6 | 0.0 | 11.3 | 0.0 | 0.1 | 5.6 |
| 125.9 | A | 2.0 | 1.1 | 0.2 | 0.0 | 0.2 | 1.5 |
| 129.2 | A | 1.5 | 1.5 | 0.8 | 0.0 | 0.5 | 0.3 |
| 129.9 | A | 0.0 | 1.9 | 3.0 | 0.7 | 1.0 | 0.1 |
| 130.8 | A | 2.0 | 0.7 | 8.4 | 0.4 | 0.1 | 0.1 |
| 133.7 | A | 13.3 | 9.2 | 4.0 | 0.2 | 2.3 | 0.1 |
| 135.0 | A | 0.2 | 9.5 | 2.4 | 1.2 | 1.0 | 3.9 |
| 135.6 | A | 0.2 | 1.2 | 1.0 | 0.2 | 1.1 | 0.4 |
| 136.4 | A | 6.4 | 2.3 | 1.3 | 1.0 | 3.2 | 1.5 |
| 138.4 | A | 1.6 | 25.9 | 0.1 | 0.2 | 1.7 | 0.7 |
| 142.9 | A | 16.8 | 11.7 | 6.7 | 0.2 | 1.5 | 1.2 |
| 143.3 | A | 15.0 | 4.4 | 1.9 | 0.5 | 0.5 | 0.1 |
| 147.5 | A | 1.3 | 7.7 | 0.0 | 1.2 | 0.0 | 0.0 |
| 148.4 | A | 0.1 | 11.2 | 0.1 | 1.9 | 0.4 | 0.0 |
| 151.8 | A | 0.7 | 10.8 | 0.3 | 1.1 | 1.5 | 0.8 |
| 152.7 | A | 30.2 | 39.6 | 31.6 | 0.1 | 0.0 | 0.3 |
| 156.9 | A | 8.5 | 16.2 | 0.1 | 1.4 | 0.0 | 1.6 |
| 157.7 | A | 3.0 | 1.6 | 5.5 | 0.1 | 2.3 | 0.3 |
| 160.8 | A | 3.4 | 1.6 | 0.4 | 12.4 | 0.1 | 0.1 |
| 162.5 | A | 1.5 | 0.2 | 0.1 | 3.9 | 0.7 | 0.0 |
| 163.9 | A | 0.2 | 2.3 | 0.0 | 1.7 | 0.1 | 2.6 |
| 165.8 | A | 18.1 | 9.2 | 0.3 | 0.0 | 0.5 | 0.1 |
| 167.1 | A | 0.7 | 12.4 | 0.0 | 0.5 | 2.2 | 0.0 |
| 168.2 | A | 1.5 | 0.0 | 0.1 | 0.2 | 0.0 | 0.1 |
| 170.8 | A | 6.4 | 20.0 | 5.1 | 0.8 | 1.2 | 1.9 |
| 172.6 | A | 3.4 | 11.6 | 3.0 | 3.8 | 0.1 | 2.6 |
| 174.5 | A | 16.5 | 1.7 | 0.0 | 0.0 | 0.1 | 2.6 |
| 176.8 | A | 48.5 | 0.8 | 2.3 | 0.0 | 1.4 | 3.2 |
| 178.9 | A | 2.4 | 24.6 | 14.1 | 0.3 | 0.2 | 1.0 |
| 180.7 | A | 0.1 | 33.2 | 0.6 | 0.1 | 2.3 | 0.9 |
| 183.2 | A | 2.9 | 6.8 | 21.1 | 3.7 | 1.2 | 0.6 |
| 186.3 | A | 0.6 | 4.3 | 1.9 | 0.1 | 0.1 | 1.1 |
| 187.5 | A | 2.8 | 9.7 | 8.4 | 0.0 | 0.0 | 0.3 |
| 188.6 | A | 5.3 | 9.4 | 1.6 | 0.8 | 0.0 | 0.0 |
| 190.8 | A | 3.6 | 0.2 | 0.1 | 0.1 | 0.1 | 0.1 |
| 191.5 | A | 2.1 | 15.5 | 2.6 | 0.1 | 0.0 | 0.2 |
| 193.8 | A | 4.8 | 0.4 | 2.1 | 0.2 | 0.0 | 0.1 |
| 196.3 | A | 0.5 | 22.7 | 6.6 | 0.0 | 0.3 | 0.2 |
| 198.0 | A | 0.0 | 25.5 | 0.2 | 0.0 | 0.6 | 0.0 |
| 199.7 | A | 0.1 | 8.6 | 7.5 | 0.3 | 1.0 | 0.8 |
| 202.0 | A | 1.5 | 5.7 | 3.6 | 0.2 | 0.7 | 0.1 |
| 203.2 | A | 0.8 | 11.1 | 7.0 | 3.3 | 0.9 | 1.1 |
| 204.0 | A | 2.1 | 2.4 | 0.6 | 1.2 | 0.0 | 0.2 |
| 206.3 | A | 0.2 | 8.6 | 2.1 | 3.7 | 0.9 | 0.9 |
| 208.9 | A | 0.6 | 5.0 | 1.8 | 0.3 | 0.0 | 0.4 |
| 210.3 | A | 1.7 | 5.8 | 2.5 | 0.0 | 1.2 | 0.4 |
| 211.0 | A | 2.5 | 0.5 | 1.3 | 0.3 | 4.8 | 0.6 |
| 213.5 | A | 1.0 | 4.4 | 1.2 | 0.4 | 0.0 | 0.0 |
| 216.4 | A | 1.5 | 0.2 | 0.1 | 1.0 | 8.0 | 0.3 |
| 218.6 | A | 0.4 | 0.0 | 0.0 | 3.4 | 1.6 | 0.0 |
| 221.7 | A | 6.1 | 8.0 | 4.5 | 7.7 | 0.5 | 0.4 |
| 228.6 | A | 2.7 | 3.9 | 0.2 | 1.0 | 2.2 | 0.1 |
| 230.5 | A | 0.4 | 0.6 | 0.0 | 0.9 | 0.1 | 1.3 |
| 233.0 | A | 0.8 | 2.6 | 0.1 | 0.0 | 1.2 | 0.0 |
| 233.4 | A | 5.6 | 1.5 | 1.1 | 0.2 | 1.3 | 1.6 |
| 235.9 | A | 0.3 | 0.7 | 0.5 | 0.4 | 0.4 | 0.6 |
| 237.7 | A | 0.7 | 1.9 | 0.1 | 0.2 | 1.1 | 2.0 |
| 238.9 | A | 0.4 | 6.7 | 0.8 | 0.0 | 5.3 | 2.2 |
| 239.6 | A | 2.6 | 0.1 | 0.3 | 0.3 | 1.1 | 0.0 |
| 243.3 | A | 0.3 | 0.0 | 0.0 | 0.1 | 0.0 | 0.0 |
| 246.0 | A | 1.2 | 0.2 | 3.6 | 0.2 | 3.3 | 0.0 |
| 248.0 | A | 2.3 | 2.3 | 1.4 | 0.0 | 0.8 | 0.1 |
| 250.7 | A | 22.5 | 2.6 | 16.5 | 1.1 | 2.3 | 0.4 |
| 253.1 | A | 3.9 | 5.4 | 1.5 | 0.8 | 0.1 | 0.3 |
| 254.1 | A | 1.6 | 0.0 | 0.0 | 0.3 | 0.0 | 0.0 |
| 256.0 | A | 0.2 | 10.6 | 0.9 | 0.0 | 2.2 | 0.5 |
| 257.5 | A | 0.0 | 5.0 | 1.7 | 2.5 | 0.3 | 1.5 |
| 259.3 | A | 0.1 | 0.4 | 0.1 | 2.2 | 2.4 | 0.2 |
| 260.7 | A | 0.9 | 3.2 | 13.2 | 1.6 | 0.7 | 2.9 |
| 262.9 | A | 0.5 | 0.2 | 1.8 | 0.4 | 0.0 | 0.1 |
| 263.6 | A | 0.2 | 3.7 | 1.0 | 1.6 | 0.2 | 0.2 |
| 265.6 | A | 0.0 | 3.5 | 0.0 | 0.0 | 0.0 | 0.1 |
| 269.0 | A | 1.8 | 0.0 | 1.8 | 0.1 | 0.5 | 0.1 |
| 269.9 | A | 0.6 | 0.3 | 4.2 | 0.2 | 0.3 | 0.1 |
| 271.1 | A | 2.6 | 4.4 | 0.5 | 0.0 | 0.1 | 0.1 |
| 273.4 | A | 0.0 | 9.9 | 3.1 | 0.4 | 1.2 | 0.0 |
| 276.7 | A | 1.3 | 0.6 | 0.2 | 0.0 | 0.4 | 0.1 |
| 278.5 | A | 0.1 | 0.2 | 5.2 | 0.0 | 0.0 | 0.0 |
| 285.2 | A | 2.5 | 0.1 | 0.1 | 0.0 | 0.1 | 0.2 |
| 289.4 | A | 1.5 | 10.2 | 2.2 | 2.6 | 0.3 | 0.7 |
| 290.6 | A | 2.0 | 0.3 | 0.8 | 0.8 | 0.2 | 0.4 |
| 295.9 | A | 3.4 | 5.9 | 0.1 | 0.1 | 0.8 | 0.0 |
| 298.8 | A | 5.5 | 0.0 | 1.1 | 0.1 | 0.1 | 0.1 |
| 299.4 | A | 37.9 | 23.0 | 0.6 | 0.6 | 0.2 | 1.3 |
| 310.2 | A | 0.3 | 4.4 | 0.3 | 0.9 | 0.8 | 0.5 |
| 318.7 | A | 1.6 | 29.8 | 0.9 | 4.0 | 0.1 | 0.2 |
| 319.6 | A | 3.7 | 2.9 | 0.0 | 1.4 | 1.6 | 0.0 |
| 322.6 | A | 1.7 | 20.3 | 0.1 | 8.4 | 6.2 | 0.2 |
| 326.1 | A | 0.0 | 3.2 | 0.4 | 0.0 | 0.0 | 0.0 |
| 330.4 | A | 0.5 | 23.3 | 0.1 | 0.8 | 1.3 | 0.3 |
| 331.0 | A | 0.7 | 0.6 | 0.5 | 0.0 | 0.6 | 0.0 |
| 340.4 | A | 0.2 | 1.7 | 0.5 | 0.6 | 0.1 | 0.0 |
| 345.2 | A | 11.9 | 5.9 | 1.9 | 0.7 | 0.2 | 0.2 |
| 347.1 | A | 9.3 | 9.3 | 13.4 | 1.2 | 0.0 | 1.0 |
| 349.1 | A | 5.1 | 0.1 | 0.0 | 0.0 | 0.2 | 0.0 |
| 365.9 | A | 2.9 | 2.1 | 0.1 | 0.2 | 0.0 | 0.4 |
| 369.0 | A | 0.4 | 3.1 | 0.4 | 0.4 | 0.6 | 0.2 |
| 372.4 | A | 1.8 | 0.1 | 0.0 | 0.1 | 0.0 | 0.2 |
| 380.4 | A | 0.3 | 0.0 | 0.0 | 0.2 | 0.0 | 0.1 |
| 412.2 | A | 0.1 | 0.1 | 0.1 | 2.2 | 2.1 | 0.1 |
| 424.7 | A | 1.9 | 1.4 | 0.1 | 0.1 | 0.0 | 0.1 |
| 431.1 | A | 1.3 | 0.2 | 0.0 | 0.4 | 0.9 | 0.5 |
| 436.9 | A | 0.0 | 3.3 | 0.1 | 0.0 | 1.2 | 0.4 |
| 441.4 | A | 0.9 | 0.4 | 0.1 | 1.2 | 0.7 | 1.8 |
| 451.1 | A | 0.1 | 0.6 | 0.1 | 2.4 | 0.3 | 0.4 |
| 466.8 | A | 0.0 | 0.0 | 0.0 | 1.1 | 0.7 | 0.2 |
| 467.9 | A | 0.4 | 0.1 | 0.0 | 0.8 | 0.5 | 0.1 |
| 489.7 | A | 2.9 | 20.4 | 0.0 | 0.0 | 0.0 | 0.1 |
| 501.7 | A | 2.4 | 0.0 | 0.0 | 0.3 | 0.3 | 0.0 |
| 518.8 | A | 0.1 | 0.5 | 1.1 | 3.5 | 3.0 | 0.5 |
| 545.9 | A | 0.2 | 0.0 | 0.0 | 0.1 | 0.0 | 0.1 |
| 549.7 | A | 0.1 | 4.4 | 2.4 | 0.2 | 1.3 | 0.0 |
| 553.6 | A | 0.5 | 1.9 | 0.4 | 0.0 | 0.2 | 0.4 |
| 555.0 | A | 0.1 | 0.1 | 0.0 | 0.0 | 0.1 | 0.0 |
| 559.7 | A | 3.9 | 3.7 | 0.2 | 0.1 | 0.0 | 0.0 |
| 565.8 | A | 2.9 | 0.5 | 2.7 | 0.2 | 0.7 | 0.4 |
| 567.3 | A | 0.2 | 0.5 | 0.2 | 0.0 | 0.4 | 0.3 |
| 573.1 | A | 0.7 | 1.4 | 1.0 | 0.2 | 0.3 | 0.1 |
| 581.1 | A | 8.2 | 10.2 | 39.0 | 0.2 | 0.0 | 1.0 |
| 597.3 | A | 0.2 | 0.0 | 0.3 | 0.0 | 0.2 | 0.0 |
| 607.5 | A | 41.1 | 51.9 | 82.5 | 0.1 | 0.0 | 2.4 |
| 646.5 | A | 1.3 | 3.5 | 4.6 | 0.4 | 0.1 | 5.5 |
| 652.9 | A | 1.9 | 8.7 | 0.2 | 0.0 | 0.0 | 0.4 |
| 655.2 | A | 10.1 | 0.4 | 3.0 | 0.1 | 0.1 | 0.8 |
| 668.6 | A | 3.8 | 0.7 | 1.5 | 1.3 | 0.0 | 0.3 |
| 672.5 | A | 5.4 | 3.9 | 0.6 | 0.1 | 0.0 | 0.5 |
| 675.9 | A | 0.0 | 1.4 | 1.3 | 0.1 | 0.0 | 0.0 |
| 678.6 | A | 0.2 | 0.0 | 0.1 | 0.6 | 0.3 | 0.3 |
| 688.3 | A | 0.0 | 1.9 | 6.7 | 0.6 | 0.0 | 0.7 |
| 692.4 | A | 2.1 | 0.6 | 0.0 | 0.2 | 0.5 | 0.2 |
| 696.8 | A | 0.7 | 0.3 | 0.0 | 0.3 | 2.0 | 0.1 |
| 701.8 | A | 0.0 | 0.9 | 4.2 | 0.2 | 1.0 | 1.7 |
| 704.8 | A | 0.9 | 0.3 | 0.9 | 0.1 | 0.6 | 0.2 |
| 719.0 | A | 1.0 | 0.3 | 0.0 | 1.1 | 0.1 | 0.2 |
| 730.3 | A | 0.7 | 1.1 | 0.0 | 0.0 | 0.2 | 0.0 |
| 734.3 | A | 2.8 | 0.6 | 0.0 | 0.3 | 0.1 | 0.0 |
| 734.7 | A | 0.8 | 1.5 | 0.0 | 0.2 | 0.2 | 0.0 |
| 748.0 | A | 0.1 | 0.1 | 0.0 | 0.0 | 0.0 | 0.1 |
| 755.6 | A | 0.0 | 0.7 | 2.0 | 0.2 | 0.2 | 0.1 |
| 761.0 | A | 0.3 | 0.3 | 0.1 | 0.0 | 0.0 | 1.5 |
| 768.6 | A | 0.1 | 0.0 | 0.0 | 0.7 | 0.2 | 0.2 |
| 773.3 | A | 0.1 | 6.9 | 0.0 | 0.0 | 0.5 | 0.0 |
| 784.3 | A | 0.0 | 1.3 | 0.3 | 0.4 | 0.0 | 1.5 |
| 793.1 | A | 0.0 | 1.4 | 0.0 | 0.6 | 0.0 | 0.1 |
| 800.5 | A | 0.0 | 0.0 | 0.0 | 1.0 | 1.8 | 0.0 |

The polar modes' values are for transverse waves, and a geometry that makes a longitudinal or an oblique wave would shift them.

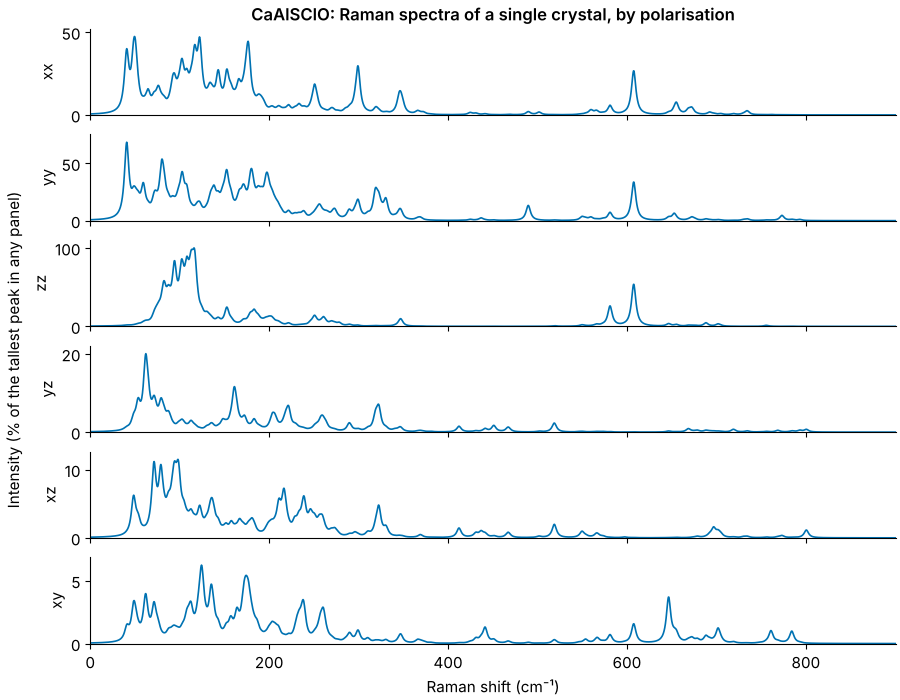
The Raman spectra of a single crystal of polymorph S2 of CaAlSClO at 532 nm and 300 K, with resonance left out. Each panel's two letters are the Cartesian axes along which the incoming and the scattered light are polarised, and each has its own scale. Lines are drawn 6 cm⁻¹ wide.
